# Thermal conductivity of the lattice: Ba5VSe4N2, polymorph S1

The DFT runs are in VASP (r²SCAN+rVV10).

The nominal charges in Ba5VSe4N2 are Ba +2, V +4, Se -2 and N -3.

The phonons here are calculated in the learned interatomic potential that was used for the structure search.

Phonons carry heat in two ways. Each mode travels as a particle until it is scattered, which gives κ = Σ c·v·v·τ/V from its heat capacity c, group velocity v and lifetime τ. Where branches lie closer together than their widths, heat also passes between them like a wave. That second part, the coherence, comes from the terms of the Green–Kubo formula that join two different branches at one wave vector, each weighted by a Lorentzian of their difference in frequency with the sum of their widths. It is negligible in simple crystals, but its share grows with temperature, and it can dominate in large or soft cells. Both need the modes' widths, and so the cubic part of the energy.

## Polymorph S1

The structure (24 atoms in the primitive cell) is at rest in the potential, and its harmonic constants come from a supercell of 1392 atoms.

### How anharmonic it is

Six supercells were drawn at each temperature from the harmonic phonons' own distribution of displacements, with zero-point motion and without modes under 0.3 THz. The measure is the rms of the force that the harmonic constants miss, over the rms of the whole force. The test's supercell is smaller than the phonons', and has harmonic constants of its own. Perturbation theory is taken here to be rough where that passes 0.4.

| T (K) | All atoms | N | V | Se | Ba |
| --- | --- | --- | --- | --- | --- |
| 100 | 0.221 | 0.238 | 0.234 | 0.128 | 0.172 |
| 300 | 0.256 | 0.271 | 0.268 | 0.214 | 0.247 |
| 600 | 0.377 | 0.412 | 0.422 | 0.314 | 0.337 |

### Third-order force constants

Each atom of the primitive cell was moved by ±0.03 Å along each axis, together with each atom within 6.82 Å of it, in a supercell of 144 atoms. That took 36,864 supercells. From the force F on a third atom, Φ = −[F(+,+) − F(+,−) − F(−,+) + F(−,−)]/(4h²), where h is the step. The constants were kept for the 23,106 ordered sets of three atoms, the first in the primitive cell, that all lie within that range of one another. They should not depend on the order of the three, and averaging over the orders changed them by 0.97%. They should also sum to zero over any one atom, since moving the whole crystal costs nothing. The cut-off breaks that rule slightly, and restoring it changed them by 1.14%.

### Widths

A mode decays into two others, or merges with one, at a rate given by the golden rule, and its width is that rate over 2π. The sum runs over a mesh of 243 wave vectors, of which 70 are distinct, with tetrahedra for the conservation of energy. Natural isotopes add a width that doesn't depend on temperature. Widths here are full widths in THz, and a lifetime is τ = 1/(2π × width). These are the optical modes at Γ. The rule fails for a mode that is wider than its frequency, and overstates the isotopes' width in a flat branch. No separate long-range electric term is added to the phonons, so the splitting of longitudinal from transverse optical modes is missing at Γ and rough near it.

| Mode | THz | Width at 100 K | 300 K | 600 K | From isotopes | Lifetime at 300 K (ps) |
| --- | --- | --- | --- | --- | --- | --- |
| 4 | 0.86 | 0.4461 | overdamped | overdamped | 0.0000 | overdamped |
| 5 | 0.96 | 0.0015 | 0.0052 | 0.0105 | 0.0000 | 30.6 |
| 6 | 1.04 | 0.0027 | 0.0087 | 0.0177 | 0.0000 | 18.2 |
| 7 | 1.11 | 0.0030 | 0.0100 | 0.0202 | 0.0000 | 15.9 |
| 8 | 1.12 | 0.2380 | 0.7209 | overdamped | 0.0000 | 0.221 |
| 9 | 1.47 | 0.0070 | 0.0230 | 0.0465 | 0.0002 | 6.86 |
| 10 | 1.49 | 0.0023 | 0.0078 | 0.0158 | 0.0001 | 20.1 |
| 11 | 1.62 | 0.0023 | 0.0074 | 0.0150 | 0.0001 | 21.1 |
| 12 | 1.70 | 0.0028 | 0.0094 | 0.0190 | 0.0002 | 16.6 |
| 13 | 1.73 | 0.0235 | 0.0794 | 0.1610 | 0.0003 | 2.00 |
| 14 | 1.81 | 0.0096 | 0.0308 | 0.0623 | 0.0002 | 5.13 |
| 15 | 1.82 | 0.0231 | 0.0732 | 0.1476 | 0.0002 | 2.17 |
| 16 | 1.97 | 0.0082 | 0.0293 | 0.0606 | 0.0012 | 5.21 |
| 17 | 2.06 | 0.0564 | 0.1732 | 0.3474 | 0.0005 | 0.917 |
| 18 | 2.08 | 0.0131 | 0.0445 | 0.0907 | 0.0005 | 3.53 |
| 19 | 2.10 | 0.2488 | 0.7570 | 1.5174 | 0.0002 | 0.210 |
| 20 | 2.11 | 0.0210 | 0.0702 | 0.1427 | 0.0003 | 2.26 |
| 21 | 2.24 | 0.0073 | 0.0248 | 0.0503 | 0.0008 | 6.23 |
| 22 | 2.27 | 0.0108 | 0.0402 | 0.0847 | 0.0007 | 3.89 |
| 23 | 2.36 | 0.0067 | 0.0236 | 0.0483 | 0.0004 | 6.62 |
| 24 | 2.43 | 0.0062 | 0.0207 | 0.0419 | 0.0003 | 7.57 |
| 25 | 2.48 | 0.1013 | 0.3165 | 0.6371 | 0.0003 | 0.502 |
| 26 | 2.62 | 0.0133 | 0.0442 | 0.0894 | 0.0003 | 3.58 |
| 27 | 2.64 | 0.0085 | 0.0309 | 0.0634 | 0.0004 | 5.08 |
| 28 | 2.64 | 0.0088 | 0.0279 | 0.0561 | 0.0004 | 5.63 |
| 29 | 2.70 | 0.0202 | 0.0641 | 0.1291 | 0.0003 | 2.47 |
| 30 | 2.84 | 0.0145 | 0.0457 | 0.0922 | 0.0005 | 3.45 |
| 31 | 2.86 | 0.0077 | 0.0242 | 0.0487 | 0.0003 | 6.49 |
| 32 | 2.94 | 0.0196 | 0.0671 | 0.1371 | 0.0006 | 2.35 |
| 33 | 3.20 | 0.0068 | 0.0217 | 0.0438 | 0.0052 | 5.91 |
| 34 | 3.21 | 0.0074 | 0.0228 | 0.0458 | 0.0098 | 4.88 |
| 35 | 3.24 | 0.0050 | 0.0158 | 0.0318 | 0.0060 | 7.31 |
| 36 | 3.27 | 0.0047 | 0.0150 | 0.0301 | 0.0064 | 7.47 |
| 37 | 3.42 | 0.0283 | 0.0879 | 0.1768 | 0.0035 | 1.74 |
| 38 | 3.48 | 0.0033 | 0.0101 | 0.0202 | 0.0064 | 9.66 |
| 39 | 3.52 | 0.0085 | 0.0258 | 0.0519 | 0.0100 | 4.44 |
| 40 | 3.58 | 0.0045 | 0.0133 | 0.0266 | 0.0088 | 7.21 |
| 41 | 3.65 | 0.0090 | 0.0264 | 0.0528 | 0.0098 | 4.39 |
| 42 | 3.69 | 0.0269 | 0.0831 | 0.1675 | 0.0022 | 1.87 |
| 43 | 3.82 | 0.0191 | 0.0569 | 0.1139 | 0.0031 | 2.65 |
| 44 | 3.88 | 0.0270 | 0.0836 | 0.1683 | 0.0011 | 1.88 |
| 45 | 4.18 | 0.0062 | 0.0184 | 0.0367 | 0.0083 | 5.97 |
| 46 | 4.19 | 0.0065 | 0.0189 | 0.0378 | 0.0066 | 6.24 |
| 47 | 4.27 | 0.0057 | 0.0163 | 0.0324 | 0.0255 | 3.81 |
| 48 | 4.29 | 0.0064 | 0.0182 | 0.0363 | 0.0194 | 4.22 |
| 49 | 4.32 | 0.0050 | 0.0144 | 0.0288 | 0.0127 | 5.87 |
| 50 | 4.34 | 0.0389 | 0.1242 | 0.2505 | 0.0032 | 1.25 |
| 51 | 4.43 | 0.0048 | 0.0135 | 0.0268 | 0.0198 | 4.79 |
| 52 | 4.60 | 0.0133 | 0.0579 | 0.1266 | 0.0273 | 1.87 |
| 53 | 4.67 | 0.0126 | 0.0369 | 0.0738 | 0.0093 | 3.45 |
| 54 | 4.68 | 0.0101 | 0.0293 | 0.0586 | 0.0293 | 2.72 |
| 55 | 5.10 | 0.0237 | 0.0747 | 0.1513 | 0.0073 | 1.94 |
| 56 | 5.68 | 0.0885 | 0.2809 | 0.5708 | 0.0000 | 0.566 |
| 57 | 5.95 | 0.0400 | 0.1277 | 0.2584 | 0.0000 | 1.25 |
| 58 | 6.05 | 0.2655 | 0.8594 | 1.7431 | 0.0003 | 0.185 |
| 59 | 6.24 | 0.0755 | 0.2277 | 0.4578 | 0.0021 | 0.693 |
| 60 | 6.89 | 0.4943 | 1.5467 | 3.1410 | 0.0003 | 0.103 |
| 61 | 6.98 | 0.0591 | 0.1704 | 0.3408 | 0.0006 | 0.931 |
| 62 | 7.79 | 0.0914 | 0.2804 | 0.5692 | 0.0004 | 0.567 |
| 63 | 8.42 | 0.1379 | 0.3977 | 0.8005 | 0.0000 | 0.400 |
| 64 | 9.95 | 0.0933 | 0.2649 | 0.5334 | 0.0013 | 0.598 |
| 65 | 10.56 | 0.1644 | 0.5252 | 1.0755 | 0.0007 | 0.303 |
| 66 | 11.31 | 0.1727 | 0.5320 | 1.0860 | 0.0005 | 0.299 |
| 67 | 12.22 | 0.0962 | 0.2812 | 0.5725 | 0.0027 | 0.561 |
| 68 | 12.96 | 0.1902 | 0.5813 | 1.1756 | 0.0001 | 0.274 |
| 69 | 14.33 | 1.2020 | 2.9676 | 5.8417 | 0.0000 | 0.0536 |
| 70 | 16.77 | 0.7781 | 1.6577 | 3.1509 | 0.0050 | 0.0957 |
| 71 | 24.27 | 0.0101 | 0.0173 | 0.0310 | 0.0108 | 5.67 |
| 72 | 24.77 | 0.0152 | 0.0216 | 0.0366 | 0.0000 | 7.37 |

Over the whole mesh at 300 K, with the branches numbered by frequency and the means weighted by heat capacity:

| Branch | Mean THz | Heat capacity (kJ/(m³ K)) | Mean speed (km/s) | Mean width (THz) | Particle conductivity (mW/(m K)) |
| --- | --- | --- | --- | --- | --- |
| 1 | 1.05 | 19.5 | 1.601 | 0.1171 | 209.1 |
| 2 | 1.22 | 19.5 | 1.402 | 0.0657 | 157.6 |
| 3 | 1.33 | 19.5 | 1.294 | 0.0794 | 74.3 |
| 4 | 1.44 | 19.6 | 1.016 | 0.0863 | 31.2 |
| 5 | 1.52 | 19.6 | 1.073 | 0.0615 | 53.6 |
| 6 | 1.61 | 19.6 | 0.978 | 0.0959 | 22.6 |
| 7 | 1.69 | 19.6 | 0.928 | 0.0469 | 31.0 |
| 8 | 1.74 | 19.6 | 0.863 | 0.0508 | 23.6 |
| 9 | 1.82 | 19.5 | 0.764 | 0.0491 | 19.7 |
| 10 | 1.87 | 19.5 | 0.759 | 0.0405 | 24.2 |
| 11 | 1.93 | 19.5 | 0.722 | 0.0405 | 23.8 |
| 12 | 1.98 | 19.5 | 0.803 | 0.0389 | 26.2 |
| 13 | 2.02 | 19.5 | 0.663 | 0.0405 | 17.8 |
| 14 | 2.08 | 19.5 | 0.644 | 0.0362 | 18.9 |
| 15 | 2.13 | 19.5 | 0.734 | 0.0383 | 19.5 |
| 16 | 2.19 | 19.5 | 0.652 | 0.0379 | 17.4 |
| 17 | 2.24 | 19.5 | 0.625 | 0.0404 | 17.3 |
| 18 | 2.28 | 19.5 | 0.563 | 0.0343 | 15.2 |
| 19 | 2.33 | 19.5 | 0.607 | 0.0454 | 14.4 |
| 20 | 2.38 | 19.4 | 0.550 | 0.0535 | 11.6 |
| 21 | 2.44 | 19.4 | 0.620 | 0.0573 | 13.0 |
| 22 | 2.52 | 19.4 | 0.751 | 0.0672 | 19.6 |
| 23 | 2.64 | 19.4 | 0.924 | 0.0675 | 19.2 |
| 24 | 2.70 | 19.4 | 0.822 | 0.0716 | 18.2 |
| 25 | 2.77 | 19.4 | 0.865 | 0.0829 | 20.2 |
| 26 | 2.84 | 19.3 | 0.819 | 0.0753 | 15.9 |
| 27 | 2.90 | 19.3 | 0.814 | 0.0735 | 15.7 |
| 28 | 2.96 | 19.3 | 0.755 | 0.0640 | 13.6 |
| 29 | 3.01 | 19.3 | 0.730 | 0.0580 | 12.8 |
| 30 | 3.07 | 19.3 | 0.652 | 0.0545 | 11.4 |
| 31 | 3.14 | 19.3 | 0.559 | 0.0513 | 8.9 |
| 32 | 3.18 | 19.3 | 0.525 | 0.0640 | 5.9 |
| 33 | 3.26 | 19.2 | 0.430 | 0.0457 | 5.4 |
| 34 | 3.30 | 19.2 | 0.371 | 0.0437 | 4.5 |
| 35 | 3.37 | 19.2 | 0.374 | 0.0425 | 4.5 |
| 36 | 3.41 | 19.2 | 0.323 | 0.0449 | 3.6 |
| 37 | 3.47 | 19.2 | 0.373 | 0.0519 | 3.6 |
| 38 | 3.53 | 19.2 | 0.386 | 0.0456 | 5.9 |
| 39 | 3.57 | 19.2 | 0.308 | 0.0529 | 3.0 |
| 40 | 3.62 | 19.1 | 0.353 | 0.0548 | 3.1 |
| 41 | 3.68 | 19.1 | 0.508 | 0.0753 | 4.8 |
| 42 | 3.73 | 19.1 | 0.452 | 0.0794 | 5.4 |
| 43 | 3.81 | 19.1 | 0.676 | 0.0729 | 10.9 |
| 44 | 3.89 | 19.1 | 0.733 | 0.1602 | 10.9 |
| 45 | 4.19 | 19.0 | 0.334 | 0.0996 | 1.7 |
| 46 | 4.23 | 18.9 | 0.273 | 0.0606 | 1.7 |
| 47 | 4.27 | 18.9 | 0.315 | 0.0815 | 1.8 |
| 48 | 4.32 | 18.9 | 0.345 | 0.0749 | 2.4 |
| 49 | 4.37 | 18.9 | 0.316 | 0.0764 | 1.8 |
| 50 | 4.43 | 18.9 | 0.456 | 0.0851 | 3.6 |
| 51 | 4.50 | 18.9 | 0.483 | 0.0800 | 4.1 |
| 52 | 4.58 | 18.8 | 0.453 | 0.0882 | 3.2 |
| 53 | 4.70 | 18.8 | 0.434 | 0.1366 | 2.0 |
| 54 | 4.80 | 18.7 | 0.599 | 0.1300 | 4.1 |
| 55 | 5.02 | 18.7 | 0.625 | 0.1404 | 3.9 |
| 56 | 5.29 | 18.5 | 0.826 | 0.2260 | 4.0 |
| 57 | 6.27 | 18.1 | 0.544 | 0.4032 | 0.9 |
| 58 | 6.38 | 18.1 | 0.915 | 0.3587 | 2.8 |
| 59 | 6.68 | 17.9 | 0.881 | 0.3149 | 3.0 |
| 60 | 6.89 | 17.8 | 0.618 | 0.3702 | 1.8 |
| 61 | 7.14 | 17.7 | 0.797 | 0.7909 | 2.0 |
| 62 | 7.50 | 17.5 | 0.643 | 0.3611 | 1.3 |
| 63 | 8.07 | 17.2 | 1.522 | 0.6046 | 5.7 |
| 64 | 9.65 | 16.2 | 2.209 | 0.4688 | 12.8 |
| 65 | 10.56 | 15.6 | 1.872 | 0.4030 | 8.3 |
| 66 | 11.48 | 15.0 | 1.614 | 0.3680 | 7.4 |
| 67 | 12.24 | 14.4 | 1.452 | 0.3046 | 7.4 |
| 68 | 13.02 | 13.9 | 0.547 | 0.4745 | 1.0 |
| 69 | 14.85 | 12.5 | 1.797 | 2.1020 | 1.9 |
| 70 | 16.44 | 11.4 | 1.261 | 1.5950 | 0.9 |
| 71 | 24.03 | 6.5 | 0.535 | 0.0592 | 3.2 |
| 72 | 24.30 | 6.4 | 0.764 | 0.0750 | 3.8 |

The heat capacity comes to 1.31 MJ/(m³ K), and the last column to 1.17 W/(m K). The mean mode moves at 0.74 km/s and has a width of 0.16 THz, against a mean spacing between branches of 24.74/72 = 0.34 THz. Weighted by the particle conductivity, the median speed is 1.53 km/s, the median lifetime 5.5 ps and the median mean free path 7.0 nm.

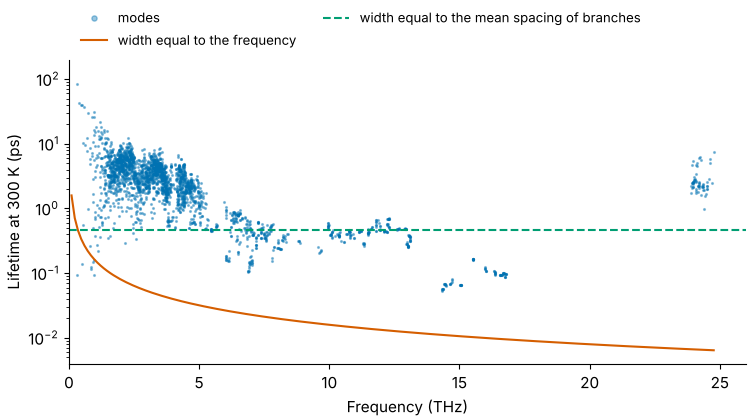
The lifetimes at 300 K of 2,500 modes of S1, picked at random from the mesh's distinct wave vectors. Modes below the dashed line overlap their neighbours, as do some above it where branches crowd. Below the solid line a mode would hardly oscillate, and 7 of those drawn lie there.

### The conductivity

Conductivities are in W/(m K). x, y and z are the Cartesian axes in which the conventional cell's unit vectors are a = (1.000, 0.000, −0.003), b = (0.000, 1.000, 0.000), c = (−0.051, 0.000, 0.999).

| T (K) | xx | yy | zz | yz | xz | xy | Mean as particles | Mean between branches | Mean in total | Width ÷ frequency, capped at 100%, mean by heat capacity |
| --- | --- | --- | --- | --- | --- | --- | --- | --- | --- | --- |
| 50 | 5.994 | 11.338 | 3.251 | 0.000 | 0.142 | 0.000 | 6.795 | 0.066 | 6.861 | 0.5% |
| 100 | 2.924 | 6.000 | 1.633 | 0.000 | 0.071 | 0.000 | 3.369 | 0.150 | 3.519 | 1.0% |
| 150 | 2.004 | 4.255 | 1.165 | 0.000 | 0.052 | 0.000 | 2.275 | 0.199 | 2.475 | 1.5% |
| 200 | 1.560 | 3.364 | 0.943 | 0.000 | 0.042 | 0.000 | 1.725 | 0.230 | 1.955 | 2.0% |
| 300 | 1.126 | 2.445 | 0.728 | 0.000 | 0.034 | 0.000 | 1.168 | 0.265 | 1.433 | 3.1% |
| 400 | 0.912 | 1.970 | 0.623 | 0.000 | 0.030 | 0.000 | 0.885 | 0.283 | 1.168 | 4.2% |
| 500 | 0.784 | 1.677 | 0.559 | 0.000 | 0.028 | 0.000 | 0.713 | 0.294 | 1.007 | 5.2% |
| 600 | 0.699 | 1.477 | 0.516 | 0.000 | 0.027 | 0.000 | 0.597 | 0.300 | 0.897 | 6.2% |
| 750 | 0.612 | 1.271 | 0.472 | 0.000 | 0.026 | 0.000 | 0.481 | 0.305 | 0.785 | 7.8% |
| 900 | 0.554 | 1.131 | 0.442 | 0.000 | 0.025 | 0.000 | 0.402 | 0.307 | 0.709 | 9.3% |

At 300 K the principal values are 0.725, 1.13 and 2.45, and the terms between branches give 19% of the mean. From 300 to 600 K the mean goes as T to the power −0.68, where particles with a classical heat capacity would give −1. The value at 50 K hangs on few modes, and is the least sure.

With the heat capacity C, the mean conductivity gives the diffusivity κ/C, which sets how fast a change of temperature spreads, and the effusivity √(κC), which sets how much heat a surface takes up.

| T (K) | κ (W/(m K)) | C (MJ/(m³ K)) | Diffusivity (mm²/s) | Effusivity (W √s/(m² K)) |
| --- | --- | --- | --- | --- |
| 100 | 3.52 | 0.990 | 3.55 | 1870 |
| 300 | 1.43 | 1.31 | 1.09 | 1370 |
| 600 | 0.897 | 1.39 | 0.647 | 1120 |

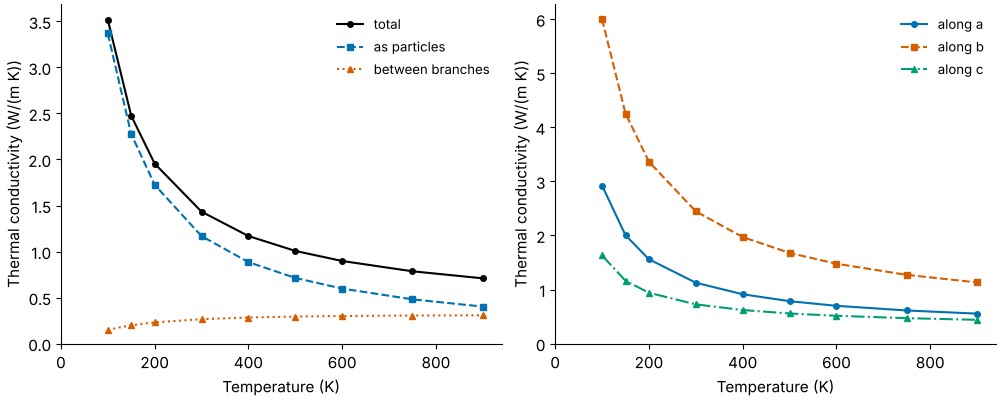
The lattice's thermal conductivity of S1, from the first run (on a mesh, with Lorentzian lines), as the mean over directions with its two parts (left), and in total along the conventional cell's axes (right).

### Which phonons carry it

| Frequency (THz) | Particle conductivity at 300 K (mW/(m K)) |
| --- | --- |
| 0.00 to 1.24 | 420.0 |
| 1.24 to 2.48 | 425.7 |
| 2.48 to 3.72 | 196.4 |
| 3.72 to 4.95 | 54.0 |
| 4.95 to 6.19 | 7.8 |
| 6.19 to 7.43 | 10.6 |
| 7.43 to 8.67 | 6.6 |
| 8.67 to 9.91 | 12.1 |
| 9.91 to 11.15 | 9.7 |
| 11.15 to 12.38 | 12.1 |
| 12.38 to 13.62 | 2.8 |
| 13.62 to 14.86 | 0.3 |
| 14.86 to 16.10 | 2.2 |
| 16.10 to 17.34 | 0.3 |
| 17.34 to 18.58 | 0.0 |
| 18.58 to 19.81 | 0.0 |
| 19.81 to 21.05 | 0.0 |
| 21.05 to 22.29 | 0.0 |
| 22.29 to 23.53 | 0.0 |
| 23.53 to 24.77 | 7.1 |

| Mean free path up to (nm) | Share of the particle conductivity |
| --- | --- |
| 0.24 | 0.2% |
| 0.48 | 1.1% |
| 0.96 | 5.0% |
| 1.9 | 13.5% |
| 3.9 | 30.0% |
| 7.7 | 53.3% |
| 15 | 67.5% |
| 31 | 80.3% |
| 62 | 89.1% |
| 124 | 93.0% |
| 247 | 96.9% |

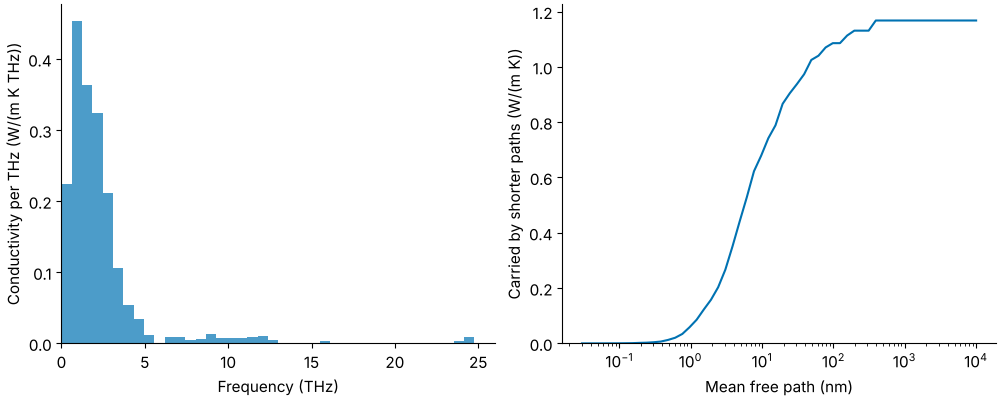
Which phonons of S1 carry the particle part of the conductivity at 300 K, by frequency (left) and accumulated over mean free path (right). Half of it comes from under 1.7 THz, and half from paths shorter than 7.0 nm.

Walls a distance L apart add a rate of about v/L to each mode. This is the mean conductivity with them, taking the terms between branches as unchanged, beside that of an isotopically pure crystal.

| T (K) | Large crystal | L = 10 nm | L = 30 nm | L = 100 nm | L = 1,000 nm | No isotopes |
| --- | --- | --- | --- | --- | --- | --- |
| 100 | 3.52 | 1.14 | 1.79 | 2.47 | 3.27 | 3.67 |
| 300 | 1.43 | 0.892 | 1.10 | 1.26 | 1.40 | 1.46 |
| 600 | 0.897 | 0.695 | 0.783 | 0.845 | 0.889 | 0.906 |

### Convergence

At 300 K, as means over directions in W/(m K):

| Run | Wave vectors | Range of the constants (Å) | As particles | Between branches | Total |
| --- | --- | --- | --- | --- | --- |
| Main | 243 | 6.82 | 1.168 | 0.265 | 1.433 |
| Coarser mesh | 108 | 6.82 | 1.009 | 0.310 | 1.319 |
| Coarser mesh and shorter range | 108 | 5.57 | 1.059 | 0.309 | 1.368 |

The bar below also uses the test against r²SCAN+rVV10 that was made for the thermal expansion, in which the potential's harmonic forces were 0.99 times DFT's, and its anharmonic ones 1.00 times.

The runs' differences give an error bar on the mean at 300 K. Where the finer mesh gives more, what a mesh misses is taken to go as its spacing. The particle part goes as the harmonic constants to the power 3.5, over the square of the cubic ones, and the coherence roughly as the root of the harmonic ones. Scaling each set to match DFT's forces gives the last two rows.

| Source | Arithmetic | Change (W/(m K)) |
| --- | --- | --- |
| Mesh, carried on to an endless one | (1.433 − 1.319)/(∛(243/108) − 1) | 0.367 |
| Range of the constants | 1.368 − 1.319 | 0.049 |
| The potential against DFT, in the particle part | 1.168 × (1.00²/0.99^3.5 − 1) | 0.042 |
| The potential against DFT, in the coherence | 0.265 × (1/√0.99 − 1) | 0.001 |

The root of the sum of their squares is 0.373 W/(m K).

A finite mesh misses the longest sound waves, and relaxation times treat collisions that keep the crystal momentum as if they resisted the flow. Both tend to make the value too low, and leaving out four-phonon scattering and defects makes it too high.

## The polymorph's values

At 300 K the mean is 1.4 ± 0.4 W/(m K). That bar is the mean's alone, and covers the mesh and the range of the third-order constants, and the potential's difference from DFT. It doesn't cover the harmonic supercell's size, four-phonon scattering, the shift of frequencies with temperature or defects, which may matter more.

At 300 K S1 conducts 1.13, 2.45 and 0.726 W/(m K) along its conventional axes a, b and c. Half of its particle part comes from mean free paths under 7.0 nm, and grains of 30 nm would bring the mean down to 1.10 W/(m K).

The potential has no spins, so magnetic order, its heat capacity and its coupling to the lattice are left out. For V in S1 42% of the rms force isn't harmonic at 600 K, so that element's motion is rough from there. No separate long-range electric term is added to the phonons, so the splitting of longitudinal from transverse optical modes is missing at Γ and rough near it. The values are for a perfect crystal, and assume that the phase survives at each temperature.


